# Fermi surface and conduction: Y2Ti3Pb3H30, polymorph S15

The bands are VASP's, in r²SCAN, with a Hubbard U where the polymorph has one.

The nominal charges in Y2Ti3Pb3H30 are Y +3, Ti +4, Pb +4 and H -1.

## Fermi surface and conduction of Y2Ti3Pb3H30 (S15)

The values are those of state S15, which stands for the polymorph.

The cell, in Å, is the one relaxed in r²SCAN+rVV10, with 38 atoms. Tensors are in its Cartesian frame.

```
    3.2922    -0.0136     0.0090
    0.0149     3.3683    -0.0090
    0.2984     1.5594    40.1826
```

The density was found in r²SCAN without spin polarisation or U, in VASP, with plane waves to 500 eV on a 10×9×2 mesh. The levels were then calculated on a 20×20×4 mesh, at 804 distinct points, and BoltzTraP2's Fourier series carried them to a 147×147×15 one. All that took 8575 s on 16 CPUs (AMD EPYC). These are the levels of the 8 bands that come nearest to the Fermi level, in eV from VASP's value of it, at the 120 points where one is nearest.

| k | Band 65 | Band 66 | Band 67 | Band 68 | Band 69 | Band 70 | Band 71 | Band 72 |
| --- | --- | --- | --- | --- | --- | --- | --- | --- |
| (−0.1, 0.2, 0) | −0.757 | −0.179 | 0.000 | 0.286 | 0.402 | 0.559 | 0.791 | 0.974 |
| (0, 0.35, 0) | −1.486 | −0.894 | −0.198 | −0.146 | 0.000 | 0.081 | 0.524 | 0.694 |
| (−0.1, 0.2, 0.25) | −0.757 | −0.179 | 0.000 | 0.286 | 0.402 | 0.559 | 0.791 | 0.974 |
| (0, 0.35, 0.25) | −1.486 | −0.894 | −0.198 | −0.146 | 0.000 | 0.081 | 0.524 | 0.694 |
| (0, −0.35, 0.25) | −1.486 | −0.894 | −0.198 | −0.146 | 0.000 | 0.081 | 0.524 | 0.694 |
| (0.1, −0.2, 0.25) | −0.757 | −0.179 | 0.000 | 0.286 | 0.402 | 0.559 | 0.791 | 0.974 |
| (−0.1, 0.2, 0.5) | −0.757 | −0.179 | 0.000 | 0.286 | 0.402 | 0.559 | 0.791 | 0.974 |
| (0, 0.35, 0.5) | −1.486 | −0.894 | −0.198 | −0.146 | 0.000 | 0.081 | 0.524 | 0.694 |
| (0.1, 0.2, 0) | −0.756 | −0.179 | 0.001 | 0.285 | 0.402 | 0.559 | 0.791 | 0.973 |
| (0.1, 0.2, 0.25) | −0.756 | −0.179 | 0.001 | 0.285 | 0.402 | 0.559 | 0.791 | 0.973 |
| (−0.1, −0.2, 0.25) | −0.756 | −0.179 | 0.001 | 0.285 | 0.402 | 0.559 | 0.791 | 0.973 |
| (0.1, 0.2, 0.5) | −0.756 | −0.179 | 0.001 | 0.285 | 0.402 | 0.559 | 0.791 | 0.973 |
| (0.45, 0.4, 0) | −2.241 | −2.050 | −1.970 | −1.529 | −0.419 | −0.003 | 0.425 | 1.007 |
| (0.2, 0.5, 0) | −1.499 | −1.303 | −1.077 | −1.051 | −0.003 | 0.585 | 0.947 | 1.120 |
| (0.2, 0.5, 0.25) | −1.499 | −1.303 | −1.077 | −1.051 | −0.003 | 0.585 | 0.947 | 1.120 |
| (−0.2, 0.5, 0.25) | −1.499 | −1.303 | −1.077 | −1.051 | −0.003 | 0.585 | 0.947 | 1.120 |
| (−0.45, −0.4, 0.25) | −2.241 | −2.050 | −1.970 | −1.529 | −0.419 | −0.003 | 0.425 | 1.007 |
| (0.2, 0.5, 0.5) | −1.499 | −1.303 | −1.077 | −1.051 | −0.003 | 0.585 | 0.947 | 1.120 |
| (−0.45, 0.4, 0) | −2.240 | −2.049 | −1.971 | −1.528 | −0.419 | −0.004 | 0.424 | 1.007 |
| (0.45, 0.4, 0.25) | −2.241 | −2.050 | −1.970 | −1.529 | −0.419 | −0.004 | 0.425 | 1.007 |
| (−0.45, 0.4, 0.25) | −2.240 | −2.049 | −1.971 | −1.528 | −0.419 | −0.004 | 0.424 | 1.007 |
| (0.45, −0.4, 0.25) | −2.240 | −2.049 | −1.971 | −1.528 | −0.419 | −0.004 | 0.424 | 1.007 |
| (0.45, 0.4, 0.5) | −2.241 | −2.050 | −1.970 | −1.529 | −0.419 | −0.004 | 0.425 | 1.007 |
| (−0.45, 0.4, 0.5) | −2.240 | −2.049 | −1.971 | −1.528 | −0.419 | −0.004 | 0.424 | 1.007 |
| (0.15, 0.5, 0) | −1.545 | −1.248 | −0.855 | −0.811 | −0.006 | 0.359 | 0.577 | 0.953 |
| (0.15, 0.5, 0.25) | −1.545 | −1.248 | −0.855 | −0.811 | −0.006 | 0.359 | 0.577 | 0.953 |
| (−0.15, 0.5, 0.25) | −1.545 | −1.248 | −0.855 | −0.811 | −0.006 | 0.359 | 0.577 | 0.954 |
| (0.15, 0.5, 0.5) | −1.545 | −1.248 | −0.855 | −0.811 | −0.006 | 0.359 | 0.577 | 0.953 |
| (0.05, 0.2, 0) | −0.819 | −0.142 | −0.007 | 0.173 | 0.332 | 0.472 | 0.825 | 0.951 |
| (0.05, 0.2, 0.25) | −0.819 | −0.142 | −0.007 | 0.173 | 0.332 | 0.472 | 0.825 | 0.951 |
| (−0.05, −0.2, 0.25) | −0.819 | −0.142 | −0.007 | 0.173 | 0.332 | 0.472 | 0.825 | 0.951 |
| (0.05, 0.2, 0.5) | −0.819 | −0.142 | −0.007 | 0.173 | 0.332 | 0.472 | 0.825 | 0.951 |
| (0.25, 0.05, 0) | −0.902 | −0.395 | −0.187 | −0.008 | 0.297 | 0.460 | 0.746 | 0.895 |
| (−0.25, 0.05, 0) | −0.902 | −0.395 | −0.187 | −0.008 | 0.297 | 0.460 | 0.747 | 0.896 |
| (−0.05, 0.2, 0) | −0.820 | −0.142 | −0.008 | 0.175 | 0.332 | 0.472 | 0.826 | 0.952 |
| (0.25, 0.05, 0.25) | −0.902 | −0.395 | −0.187 | −0.008 | 0.297 | 0.460 | 0.746 | 0.895 |
| (−0.25, 0.05, 0.25) | −0.902 | −0.395 | −0.187 | −0.008 | 0.297 | 0.460 | 0.747 | 0.896 |
| (−0.05, 0.2, 0.25) | −0.820 | −0.142 | −0.008 | 0.175 | 0.332 | 0.472 | 0.826 | 0.952 |
| (0.05, −0.2, 0.25) | −0.820 | −0.142 | −0.008 | 0.175 | 0.332 | 0.472 | 0.826 | 0.952 |
| (0.25, −0.05, 0.25) | −0.902 | −0.395 | −0.187 | −0.008 | 0.297 | 0.460 | 0.747 | 0.896 |
| (−0.25, −0.05, 0.25) | −0.902 | −0.395 | −0.187 | −0.008 | 0.297 | 0.460 | 0.746 | 0.895 |
| (0.25, 0.05, 0.5) | −0.902 | −0.395 | −0.187 | −0.008 | 0.297 | 0.460 | 0.746 | 0.895 |
| (−0.25, 0.05, 0.5) | −0.902 | −0.395 | −0.187 | −0.008 | 0.297 | 0.460 | 0.747 | 0.896 |
| (−0.05, 0.2, 0.5) | −0.820 | −0.142 | −0.008 | 0.175 | 0.332 | 0.472 | 0.826 | 0.952 |
| (0.35, 0.05, 0) | −1.323 | −0.714 | −0.296 | −0.195 | −0.009 | 0.255 | 0.457 | 0.688 |
| (−0.35, 0.05, 0) | −1.323 | −0.714 | −0.296 | −0.195 | −0.009 | 0.255 | 0.457 | 0.688 |
| (0.05, 0.35, 0) | −1.464 | −0.906 | −0.319 | −0.134 | 0.009 | 0.148 | 0.527 | 0.716 |
| (0.35, 0.35, 0) | −1.651 | −1.543 | −1.165 | −0.774 | −0.575 | 0.009 | 0.665 | 1.019 |
| (−0.35, 0.35, 0) | −1.652 | −1.542 | −1.167 | −0.773 | −0.577 | 0.009 | 0.663 | 1.019 |
| (−0.05, 0.35, 0) | −1.464 | −0.906 | −0.320 | −0.133 | 0.009 | 0.147 | 0.529 | 0.715 |
| (0.35, 0.05, 0.25) | −1.323 | −0.714 | −0.296 | −0.195 | −0.009 | 0.255 | 0.457 | 0.688 |
| (−0.35, 0.05, 0.25) | −1.323 | −0.714 | −0.296 | −0.195 | −0.009 | 0.255 | 0.457 | 0.688 |
| (0.05, 0.35, 0.25) | −1.464 | −0.906 | −0.319 | −0.134 | 0.009 | 0.148 | 0.527 | 0.716 |
| (0.35, 0.35, 0.25) | −1.651 | −1.543 | −1.165 | −0.774 | −0.575 | 0.009 | 0.665 | 1.019 |
| (−0.35, 0.35, 0.25) | −1.652 | −1.542 | −1.167 | −0.773 | −0.577 | 0.009 | 0.663 | 1.019 |
| (−0.05, 0.35, 0.25) | −1.464 | −0.906 | −0.320 | −0.133 | 0.009 | 0.147 | 0.529 | 0.715 |
| (0.05, −0.35, 0.25) | −1.464 | −0.906 | −0.320 | −0.133 | 0.009 | 0.147 | 0.529 | 0.715 |
| (0.35, −0.35, 0.25) | −1.652 | −1.542 | −1.167 | −0.773 | −0.577 | 0.009 | 0.663 | 1.019 |
| (−0.35, −0.35, 0.25) | −1.651 | −1.543 | −1.165 | −0.774 | −0.575 | 0.009 | 0.665 | 1.019 |
| (−0.05, −0.35, 0.25) | −1.464 | −0.906 | −0.319 | −0.134 | 0.009 | 0.147 | 0.527 | 0.716 |
| (0.35, −0.05, 0.25) | −1.323 | −0.714 | −0.296 | −0.195 | −0.009 | 0.255 | 0.457 | 0.688 |
| (−0.35, −0.05, 0.25) | −1.323 | −0.714 | −0.296 | −0.195 | −0.009 | 0.255 | 0.457 | 0.688 |
| (0.35, 0.05, 0.5) | −1.323 | −0.714 | −0.296 | −0.195 | −0.009 | 0.255 | 0.457 | 0.688 |
| (−0.35, 0.05, 0.5) | −1.323 | −0.714 | −0.296 | −0.194 | −0.009 | 0.255 | 0.457 | 0.688 |
| (0.05, 0.35, 0.5) | −1.464 | −0.906 | −0.319 | −0.134 | 0.009 | 0.148 | 0.527 | 0.716 |
| (0.35, 0.35, 0.5) | −1.651 | −1.543 | −1.165 | −0.774 | −0.575 | 0.009 | 0.665 | 1.019 |
| (−0.35, 0.35, 0.5) | −1.652 | −1.542 | −1.167 | −0.773 | −0.577 | 0.009 | 0.663 | 1.019 |
| (−0.05, 0.35, 0.5) | −1.464 | −0.906 | −0.320 | −0.133 | 0.009 | 0.147 | 0.529 | 0.715 |
| (0.4, 0.1, 0) | −1.726 | −0.893 | −0.518 | −0.276 | 0.010 | 0.119 | 0.452 | 0.722 |
| (−0.4, 0.1, 0) | −1.726 | −0.893 | −0.517 | −0.276 | 0.010 | 0.119 | 0.451 | 0.722 |
| (0.4, 0.1, 0.25) | −1.726 | −0.893 | −0.518 | −0.276 | 0.010 | 0.119 | 0.452 | 0.722 |
| (−0.4, 0.1, 0.25) | −1.726 | −0.893 | −0.517 | −0.276 | 0.010 | 0.119 | 0.451 | 0.722 |
| (0.4, −0.1, 0.25) | −1.726 | −0.893 | −0.517 | −0.276 | 0.010 | 0.119 | 0.451 | 0.722 |
| (−0.4, −0.1, 0.25) | −1.726 | −0.893 | −0.518 | −0.276 | 0.010 | 0.119 | 0.452 | 0.722 |
| (0.4, 0.1, 0.5) | −1.726 | −0.893 | −0.518 | −0.276 | 0.010 | 0.119 | 0.452 | 0.722 |
| (−0.4, 0.1, 0.5) | −1.726 | −0.893 | −0.517 | −0.276 | 0.010 | 0.119 | 0.451 | 0.722 |
| (0.15, 0.2, 0) | −0.675 | −0.215 | −0.011 | 0.341 | 0.513 | 0.724 | 0.841 | 0.915 |
| (−0.15, 0.2, 0) | −0.677 | −0.216 | −0.011 | 0.341 | 0.513 | 0.722 | 0.843 | 0.915 |
| (0.15, 0.2, 0.25) | −0.675 | −0.215 | −0.011 | 0.341 | 0.513 | 0.724 | 0.841 | 0.915 |
| (−0.15, 0.2, 0.25) | −0.677 | −0.216 | −0.011 | 0.341 | 0.513 | 0.722 | 0.843 | 0.915 |
| (0.15, −0.2, 0.25) | −0.677 | −0.216 | −0.011 | 0.341 | 0.513 | 0.722 | 0.843 | 0.915 |
| (−0.15, −0.2, 0.25) | −0.675 | −0.215 | −0.011 | 0.341 | 0.513 | 0.724 | 0.841 | 0.915 |
| (0.15, 0.2, 0.5) | −0.675 | −0.215 | −0.011 | 0.341 | 0.513 | 0.724 | 0.841 | 0.915 |
| (−0.15, 0.2, 0.5) | −0.677 | −0.216 | −0.011 | 0.341 | 0.513 | 0.722 | 0.843 | 0.915 |
| (0.45, 0.5, 0) | −2.489 | −2.457 | −1.908 | −1.505 | −0.650 | −0.012 | 0.344 | 0.969 |
| (0.45, 0.5, 0.25) | −2.489 | −2.457 | −1.907 | −1.505 | −0.650 | −0.012 | 0.344 | 0.969 |
| (−0.45, 0.5, 0.25) | −2.489 | −2.457 | −1.908 | −1.505 | −0.650 | −0.012 | 0.344 | 0.969 |
| (0.45, 0.5, 0.5) | −2.489 | −2.457 | −1.907 | −1.505 | −0.650 | −0.012 | 0.344 | 0.969 |
| (0.25, 0.15, 0) | −1.089 | −0.354 | −0.311 | 0.013 | 0.441 | 0.608 | 0.826 | 0.990 |
| (0.25, 0.15, 0.25) | −1.089 | −0.354 | −0.311 | 0.013 | 0.441 | 0.608 | 0.826 | 0.990 |
| (−0.25, −0.15, 0.25) | −1.089 | −0.354 | −0.311 | 0.013 | 0.441 | 0.608 | 0.826 | 0.990 |
| (0.25, 0.15, 0.5) | −1.089 | −0.354 | −0.311 | 0.013 | 0.441 | 0.608 | 0.826 | 0.990 |
| (−0.25, 0.15, 0) | −1.091 | −0.355 | −0.312 | 0.014 | 0.441 | 0.608 | 0.826 | 0.991 |
| (−0.25, 0.15, 0.25) | −1.091 | −0.355 | −0.311 | 0.014 | 0.441 | 0.608 | 0.826 | 0.991 |
| (0.25, −0.15, 0.25) | −1.091 | −0.355 | −0.312 | 0.014 | 0.441 | 0.608 | 0.826 | 0.991 |
| (−0.25, 0.15, 0.5) | −1.091 | −0.355 | −0.311 | 0.014 | 0.441 | 0.608 | 0.826 | 0.991 |
| (0.1, 0.5, 0) | −1.587 | −1.254 | −0.595 | −0.585 | −0.015 | 0.162 | 0.344 | 0.824 |
| (0.1, 0.5, 0.25) | −1.587 | −1.254 | −0.595 | −0.585 | −0.015 | 0.162 | 0.344 | 0.824 |
| (−0.1, 0.5, 0.25) | −1.587 | −1.254 | −0.595 | −0.585 | −0.015 | 0.162 | 0.344 | 0.824 |
| (0.1, 0.5, 0.5) | −1.587 | −1.254 | −0.595 | −0.585 | −0.015 | 0.162 | 0.344 | 0.824 |
| (0.1, 0.35, 0) | −1.400 | −0.955 | −0.449 | −0.235 | 0.016 | 0.314 | 0.554 | 0.767 |
| (0.1, 0.35, 0.25) | −1.400 | −0.955 | −0.449 | −0.235 | 0.016 | 0.314 | 0.554 | 0.767 |
| (−0.1, −0.35, 0.25) | −1.400 | −0.955 | −0.449 | −0.235 | 0.016 | 0.314 | 0.554 | 0.767 |
| (0.1, 0.35, 0.5) | −1.400 | −0.955 | −0.449 | −0.235 | 0.016 | 0.314 | 0.554 | 0.767 |
| (−0.1, 0.35, 0) | −1.401 | −0.955 | −0.450 | −0.234 | 0.017 | 0.313 | 0.557 | 0.766 |
| (0.25, 0.5, 0) | −1.606 | −1.497 | −1.223 | −1.113 | −0.017 | 0.794 | 1.251 | 1.341 |
| (−0.1, 0.35, 0.25) | −1.401 | −0.955 | −0.450 | −0.234 | 0.017 | 0.313 | 0.557 | 0.766 |
| (0.25, 0.5, 0.25) | −1.606 | −1.497 | −1.223 | −1.113 | −0.017 | 0.794 | 1.251 | 1.341 |
| (−0.25, 0.5, 0.25) | −1.606 | −1.497 | −1.223 | −1.113 | −0.017 | 0.794 | 1.251 | 1.341 |
| (0.1, −0.35, 0.25) | −1.401 | −0.955 | −0.450 | −0.234 | 0.017 | 0.313 | 0.557 | 0.766 |
| (−0.1, 0.35, 0.5) | −1.401 | −0.955 | −0.450 | −0.234 | 0.017 | 0.313 | 0.557 | 0.766 |
| (0.25, 0.5, 0.5) | −1.606 | −1.497 | −1.223 | −1.113 | −0.017 | 0.794 | 1.251 | 1.341 |
| (0.2, 0.25, 0) | −0.953 | −0.524 | −0.372 | 0.018 | 0.339 | 0.736 | 0.856 | 1.022 |
| (−0.2, 0.25, 0) | −0.956 | −0.524 | −0.372 | 0.018 | 0.338 | 0.734 | 0.854 | 1.021 |
| (0.2, 0.25, 0.25) | −0.953 | −0.524 | −0.372 | 0.018 | 0.339 | 0.736 | 0.856 | 1.022 |
| (−0.2, 0.25, 0.25) | −0.956 | −0.524 | −0.372 | 0.018 | 0.338 | 0.734 | 0.854 | 1.021 |
| (0.2, −0.25, 0.25) | −0.956 | −0.524 | −0.372 | 0.018 | 0.338 | 0.734 | 0.854 | 1.021 |
| (−0.2, −0.25, 0.25) | −0.953 | −0.524 | −0.372 | 0.018 | 0.339 | 0.736 | 0.856 | 1.022 |
| (0.2, 0.25, 0.5) | −0.953 | −0.524 | −0.372 | 0.018 | 0.339 | 0.736 | 0.856 | 1.022 |
| (−0.2, 0.25, 0.5) | −0.956 | −0.524 | −0.372 | 0.018 | 0.338 | 0.734 | 0.854 | 1.021 |

For the density VASP printed:

```
       N       E                     dE             d eps       ncg     rms          rms(c)
DAV:   1    -0.512684801632E+03   -0.51268E+03   -0.21996E+02 35776   0.643E+01    0.435E+01
DAV:   2    -0.452022902924E+04   -0.40075E+04   -0.44330E+04 34216   0.292E+02    0.153E+02
DAV:   3    -0.116407574727E+04    0.33562E+04   -0.40780E+03 28456   0.787E+02    0.746E+01
DAV:   4    -0.753916375971E+03    0.41016E+03   -0.22340E+03 35152   0.312E+02    0.778E+01
DAV:   5    -0.527444380023E+03    0.22647E+03   -0.63770E+02 38936   0.147E+02    0.447E+01
DAV:   6    -0.424661951775E+03    0.10278E+03   -0.22962E+02 37296   0.630E+01    0.345E+01
DAV:   7    -0.356802102941E+03    0.67860E+02   -0.88152E+01 35960   0.288E+01    0.234E+01
DAV:   8    -0.364426547900E+03   -0.76244E+01   -0.80321E+01 36080   0.246E+01    0.197E+01
DAV:   9    -0.381385342999E+03   -0.16959E+02   -0.10098E+02 33464   0.322E+01    0.223E+01
DAV:  10    -0.371567519512E+03    0.98178E+01   -0.10954E+02 34856   0.153E+01    0.136E+01
DAV:  11    -0.368719378146E+03    0.28481E+01   -0.15550E+01 34952   0.715E+00    0.895E+00
DAV:  12    -0.368575162906E+03    0.14422E+00   -0.99561E-01 34488   0.720E+00    0.804E+00
DAV:  13    -0.369092095533E+03   -0.51693E+00   -0.17287E+00 34584   0.274E+00    0.851E+00
DAV:  14    -0.368624501298E+03    0.46759E+00   -0.10706E+00 33208   0.144E+00    0.718E+00
DAV:  15    -0.367948395745E+03    0.67611E+00   -0.31256E+00 33312   0.136E+00    0.653E+00
DAV:  16    -0.368133443161E+03   -0.18505E+00   -0.17463E+00 31920   0.237E+00    0.722E+00
DAV:  17    -0.368420174634E+03   -0.28673E+00   -0.21251E-01 34032   0.129E+00    0.802E+00
DAV:  18    -0.368176433021E+03    0.24374E+00   -0.48388E-02 34896   0.540E-01    0.716E+00
DAV:  19    -0.368158883013E+03    0.17550E-01   -0.22659E-02 31504   0.455E-01    0.717E+00
DAV:  20    -0.367055690002E+03    0.11032E+01   -0.11377E+01 31648   0.295E+00    0.514E+00
DAV:  21    -0.366822052055E+03    0.23364E+00   -0.40609E-01 33160   0.338E+00    0.427E+00
DAV:  22    -0.366739237228E+03    0.82815E-01   -0.39040E-01 33672   0.204E+00    0.428E+00
DAV:  23    -0.366901931099E+03   -0.16269E+00   -0.14018E+00 31512   0.281E+00    0.690E+00
DAV:  24    -0.367344171715E+03   -0.44224E+00   -0.21936E+00 31160   0.162E+00    0.898E+00
DAV:  25    -0.367586804016E+03   -0.24263E+00   -0.62190E-01 32664   0.157E+00    0.111E+01
DAV:  26    -0.366658485821E+03    0.92832E+00   -0.30382E+00 32640   0.157E+00    0.482E+00
DAV:  27    -0.366261135421E+03    0.39735E+00   -0.32326E-01 32224   0.120E+00    0.247E+00
DAV:  28    -0.366106651398E+03    0.15448E+00   -0.29087E-02 34144   0.749E-01    0.196E+00
DAV:  29    -0.366049084474E+03    0.57567E-01   -0.16517E-02 33544   0.367E-01    0.189E+00
DAV:  30    -0.365995717767E+03    0.53367E-01   -0.31955E-03 32744   0.357E-01    0.186E+00
DAV:  31    -0.365927834377E+03    0.67883E-01   -0.68476E-03 33624   0.485E-01    0.182E+00
DAV:  32    -0.365781881412E+03    0.14595E+00   -0.62413E-02 31640   0.147E+00    0.168E+00
DAV:  33    -0.365753573290E+03    0.28308E-01   -0.71437E-02 33536   0.105E+00    0.171E+00
DAV:  34    -0.365787266912E+03   -0.33694E-01   -0.29261E-02 32952   0.518E-01    0.216E+00
DAV:  35    -0.365824860938E+03   -0.37594E-01   -0.64585E-03 30040   0.271E-01    0.261E+00
DAV:  36    -0.365835867038E+03   -0.11006E-01   -0.17512E-03 29784   0.173E-01    0.263E+00
DAV:  37    -0.365812591450E+03    0.23276E-01   -0.12710E-03 24112   0.149E-01    0.228E+00
DAV:  38    -0.365786688102E+03    0.25903E-01   -0.15773E-02 30144   0.356E-01    0.200E+00
DAV:  39    -0.365821071281E+03   -0.34383E-01   -0.20942E-01 32656   0.742E-01    0.360E+00
DAV:  40    -0.365776580237E+03    0.44491E-01   -0.17286E-01 30080   0.507E-01    0.173E+00
DAV:  41    -0.365697580382E+03    0.79000E-01   -0.14477E-02 30800   0.318E-01    0.159E+00
DAV:  42    -0.365644279684E+03    0.53301E-01   -0.41474E-02 32536   0.544E-01    0.128E+00
DAV:  43    -0.365631507369E+03    0.12772E-01   -0.56848E-03 29848   0.301E-01    0.130E+00
DAV:  44    -0.365599320035E+03    0.32187E-01   -0.12927E-02 31152   0.514E-01    0.130E+00
DAV:  45    -0.365580863906E+03    0.18456E-01   -0.89674E-03 28848   0.280E-01    0.114E+00
DAV:  46    -0.365585140528E+03   -0.42766E-02   -0.10666E-03 29376   0.149E-01    0.120E+00
DAV:  47    -0.365568412717E+03    0.16728E-01   -0.72797E-03 32376   0.463E-01    0.116E+00
DAV:  48    -0.365563964088E+03    0.44486E-02   -0.18069E-03 28960   0.128E-01    0.114E+00
DAV:  49    -0.365561683503E+03    0.22806E-02   -0.25929E-04 25360   0.727E-02    0.113E+00
DAV:  50    -0.365551648622E+03    0.10035E-01   -0.71322E-03 29264   0.311E-01    0.106E+00
DAV:  51    -0.365544809042E+03    0.68396E-02   -0.27217E-02 32440   0.552E-01    0.973E-01
DAV:  52    -0.365527933629E+03    0.16875E-01   -0.17344E-02 28680   0.430E-01    0.873E-01
DAV:  53    -0.365523195762E+03    0.47379E-02   -0.16762E-03 30272   0.154E-01    0.847E-01
DAV:  54    -0.365509481622E+03    0.13714E-01   -0.80618E-04 23864   0.952E-02    0.804E-01
DAV:  55    -0.365482606217E+03    0.26875E-01   -0.19764E-03 24024   0.124E-01    0.747E-01
DAV:  56    -0.365471618899E+03    0.10987E-01   -0.10969E-03 24144   0.907E-02    0.717E-01
DAV:  57    -0.365403367841E+03    0.68251E-01   -0.16558E-02 28496   0.341E-01    0.660E-01
DAV:  58    -0.365389454432E+03    0.13913E-01   -0.61028E-03 29280   0.176E-01    0.648E-01
DAV:  59    -0.365379270381E+03    0.10184E-01   -0.93751E-04 24664   0.105E-01    0.635E-01
DAV:  60    -0.365362099009E+03    0.17171E-01   -0.65914E-04 24992   0.104E-01    0.613E-01
DAV:  61    -0.365351717919E+03    0.10381E-01   -0.37116E-04 24224   0.976E-02    0.593E-01
DAV:  62    -0.365326164046E+03    0.25554E-01   -0.24701E-03 27824   0.275E-01    0.545E-01
DAV:  63    -0.365317270049E+03    0.88940E-02   -0.69079E-04 27504   0.995E-02    0.532E-01
DAV:  64    -0.365314955347E+03    0.23147E-02   -0.20096E-04 20496   0.738E-02    0.523E-01
DAV:  65    -0.365309032062E+03    0.59233E-02   -0.14074E-04 19768   0.448E-02    0.511E-01
DAV:  66    -0.365293554936E+03    0.15477E-01   -0.30532E-04 25152   0.716E-02    0.494E-01
DAV:  67    -0.365277655857E+03    0.15899E-01   -0.46217E-04 25040   0.777E-02    0.477E-01
DAV:  68    -0.365263498691E+03    0.14157E-01   -0.55968E-04 24704   0.710E-02    0.461E-01
DAV:  69    -0.365253300602E+03    0.10198E-01   -0.25968E-04 24488   0.561E-02    0.451E-01
DAV:  70    -0.365239055991E+03    0.14245E-01   -0.25814E-04 24704   0.719E-02    0.437E-01
DAV:  71    -0.365215819093E+03    0.23237E-01   -0.75182E-04 25840   0.972E-02    0.414E-01
DAV:  72    -0.365196797491E+03    0.19022E-01   -0.89906E-04 26776   0.891E-02    0.394E-01
DAV:  73    -0.365190432621E+03    0.63649E-02   -0.49668E-04 23392   0.547E-02    0.386E-01
DAV:  74    -0.365188301010E+03    0.21316E-02   -0.70182E-05 19480   0.304E-02    0.384E-01
DAV:  75    -0.365186937011E+03    0.13640E-02   -0.11831E-05 16512   0.226E-02    0.382E-01
DAV:  76    -0.365184663933E+03    0.22731E-02   -0.13742E-05 17208   0.205E-02    0.380E-01
DAV:  77    -0.365182975117E+03    0.16888E-02   -0.26737E-05 17048   0.289E-02    0.377E-01
DAV:  78    -0.365165112495E+03    0.17863E-01   -0.46361E-04 25304   0.922E-02    0.357E-01
DAV:  79    -0.365140386438E+03    0.24726E-01   -0.11664E-03 26600   0.128E-01    0.328E-01
DAV:  80    -0.365126093391E+03    0.14293E-01   -0.93144E-04 26600   0.101E-01    0.308E-01
DAV:  81    -0.365108467600E+03    0.17626E-01   -0.71361E-04 26600   0.121E-01    0.288E-01
DAV:  82    -0.365046172621E+03    0.62295E-01   -0.13158E-02 27984   0.496E-01    0.220E-01
DAV:  83    -0.365046658924E+03   -0.48630E-03   -0.72042E-03 26864   0.172E-01    0.196E-01
DAV:  84    -0.365046524571E+03    0.13435E-03   -0.22536E-04 26240   0.636E-02    0.194E-01
DAV:  85    -0.365046576903E+03   -0.52333E-04   -0.10383E-05 17632   0.246E-02    0.194E-01
DAV:  86    -0.365044057695E+03    0.25192E-02   -0.41072E-05 20032   0.646E-02    0.190E-01
DAV:  87    -0.365015165884E+03    0.28892E-01   -0.13447E-02 29024   0.793E-01    0.262E-01
DAV:  88    -0.365015462011E+03   -0.29613E-03   -0.77339E-03 28520   0.187E-01    0.214E-01
DAV:  89    -0.365015103704E+03    0.35831E-03   -0.31690E-04 26512   0.144E-01    0.189E-01
DAV:  90    -0.365014770240E+03    0.33346E-03   -0.22634E-04 26640   0.158E-01    0.175E-01
DAV:  91    -0.365014796147E+03   -0.25907E-04   -0.72026E-04 21304   0.770E-02    0.180E-01
DAV:  92    -0.365014772462E+03    0.23685E-04   -0.13737E-04 20912   0.540E-02    0.180E-01
DAV:  93    -0.365014752755E+03    0.19707E-04   -0.65173E-05 19104   0.471E-02    0.180E-01
DAV:  94    -0.365014730639E+03    0.22115E-04   -0.12988E-05 17520   0.376E-02    0.179E-01
DAV:  95    -0.365014704708E+03    0.25931E-04   -0.14353E-05 16808   0.332E-02    0.181E-01
DAV:  96    -0.365014709954E+03   -0.52458E-05   -0.90981E-06 14216   0.328E-02
   1 F= -.36501471E+03 E0= -.36500145E+03  d E =-.265187E-01
```

### The Fermi surface

Counting the electrons on the fine mesh at 300 K puts the Fermi level −19 meV from VASP's. The sheets are:

| Band | Share of the zone filled | States per eV and cell | Speed (10⁶ m/s) | Width (eV) |
| --- | --- | --- | --- | --- |
| 66 | 0.991 | 0.591 | 0.083 | 2.46 |
| 67 | 0.825 | 0.654 | 0.43 | 2.49 |
| 68 | 0.734 | 1.07 | 0.35 | 2.08 |
| 69 | 0.388 | 2.99 | 0.32 | 1.54 |
| 70 | 0.062 | 0.997 | 0.35 | 1.10 |

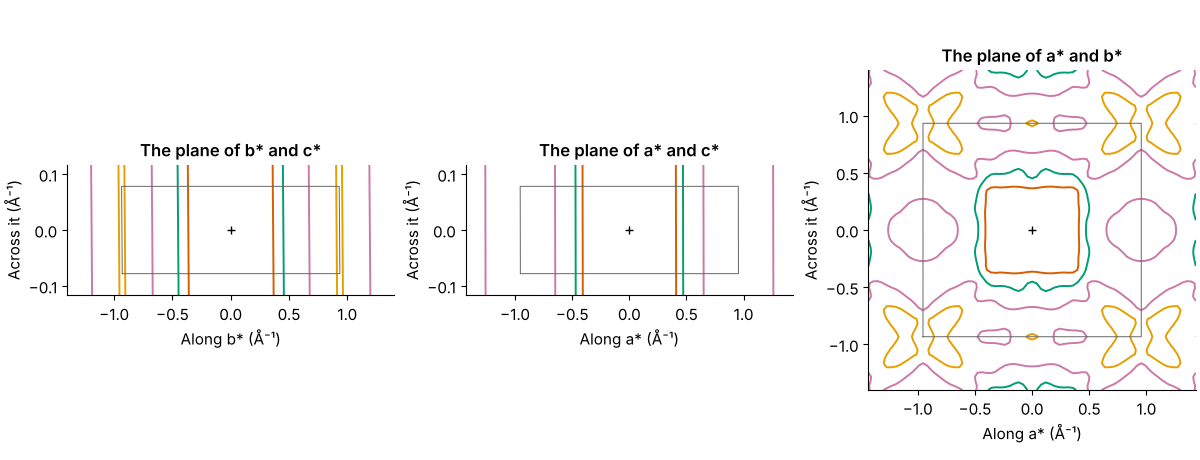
The Fermi surface of Y2Ti3Pb3H30 (S15), cut by three planes through Γ, which the cross marks. The grey outline is one cell of the reciprocal lattice, whose a*, b* and c* lie along the Cartesian directions (1.00, 0.00, −0.01), (0.00, 1.00, −0.04) and (0.00, 0.00, 1.00). A long, thin plane is stretched, so its two axes have different scales. Colours tell the bands apart.

### Conduction

With one time τ between collisions, σ/τ = e² ∑ vv (−∂f/∂E) over a unit volume. At 300 K, in 10¹⁹ S/(m s), it is:

```
   11.458     0.006     0.031
    0.006    12.926    -0.035
    0.031    -0.035     0.000
```

Each principal value gives a plasma energy ħ√(σ/τε₀). With one free path λ instead, σ/λ is the same sum with each term over its speed. In 10¹⁴ S/m² it is:

```
    2.500     0.003     0.007
    0.003     3.130    -0.008
    0.007    -0.008     0.000
```

5 bands cross the Fermi level, with 0.17 states per eV and atom and a root mean square speed of 0.33×10⁶ m/s. The unscreened plasma energies along the principal axes are under 0.01, 2.4 and 2.5 eV. The product of the resistivity and the free path is 53×10⁻¹⁶ Ω m², the inverse of the mean σ/λ, which is for grains side by side.

| T (K) | Fermi level (meV) | States per eV and atom | σ/τ (S/(m s)) | σ/τ on the coarser mesh | S (μV/K) | S on the coarser mesh |
| --- | --- | --- | --- | --- | --- | --- |
| 300 | −19 | 0.166 | 8.13×10¹⁹ | 7.14×10¹⁹ | −5.5 | −0.8 |
| 600 | −11 | 0.163 | 8.13×10¹⁹ | 7.17×10¹⁹ | −7.1 | −3.8 |
| 900 | −7 | 0.163 | 8.13×10¹⁹ | 7.20×10¹⁹ | −6.4 | −4.1 |

### Limits

The crystal conducts over twenty times worse along (0.00, 0.00, 1.00) than across it, so band transport hardly applies that way. Spin–orbit coupling, which is strong on Pb, may split bands and reshape the sheets. A mesh twice as coarse, on the same density, changes the mean σ/τ by 12%, and a Fourier series smooths the places where bands cross. Spin–orbit coupling is left out. The time between collisions wasn't calculated, since that needs the coupling to phonons, so no resistivity is predicted. One time for all carriers often gives a metal's Seebeck coefficient the wrong sign.
